# Raman spectra of a single crystal: Zn3BP3O12, polymorph S1

The nominal charges in Zn3BP3O12 are Zn +2, B +3, P +5 and O -2.

The modes are from r²SCAN+rVV10, and the response to a field from r²SCAN, in our DFT code.

A single crystal shows a mode's Raman tensor entry by entry. With the laser polarised along i and the analyser along j, a line's area goes as the square of the entry ij, summed over a degenerate mode's partners, times (ν₀ − ν)⁴ (n + 1)/ν, as in a powder. So turning the crystal sorts the lines by symmetry. The tensors are those calculated for the Raman spectrum, in the Cartesian axes of the relaxed cell, and are printed in its log.

The largest area is that of the mode at 1052 cm⁻¹ (A′) in the geometry xx, where the squared entry is 3.2436 Å⁴/amu. With that as 100, at 532 nm and 300 K, the areas are:

| cm⁻¹ | Symmetry | xx | yy | zz | yz | xz | xy |
| --- | --- | --- | --- | --- | --- | --- | --- |
| 60.9 | A′ | 52.3 | 10.7 | 18.1 | 0.0 | 21.9 | 0.0 |
| 65.6 | A″ | 0.0 | 0.0 | 0.0 | 0.9 | 0.0 | 1.3 |
| 81.7 | A′ | 1.0 | 1.4 | 0.0 | 0.0 | 4.6 | 0.0 |
| 83.5 | A′ | 0.8 | 1.0 | 5.1 | 0.0 | 26.0 | 0.0 |
| 87.7 | A″ | 0.0 | 0.0 | 0.0 | 0.3 | 0.0 | 1.0 |
| 100.2 | A″ | 0.0 | 0.0 | 0.0 | 0.0 | 0.0 | 0.0 |
| 113.8 | A′ | 17.0 | 7.3 | 0.3 | 0.0 | 6.5 | 0.0 |
| 116.1 | A″ | 0.0 | 0.0 | 0.0 | 4.2 | 0.0 | 0.0 |
| 117.5 | A′ | 47.9 | 35.9 | 28.7 | 0.0 | 2.0 | 0.0 |
| 121.3 | A″ | 0.0 | 0.0 | 0.0 | 0.4 | 0.0 | 4.7 |
| 122.1 | A′ | 0.0 | 1.6 | 7.0 | 0.0 | 6.3 | 0.0 |
| 129.7 | A″ | 0.0 | 0.0 | 0.0 | 0.4 | 0.0 | 0.1 |
| 134.8 | A″ | 0.0 | 0.0 | 0.0 | 0.6 | 0.0 | 0.6 |
| 135.0 | A′ | 0.1 | 1.0 | 6.7 | 0.0 | 1.3 | 0.0 |
| 144.8 | A″ | 0.0 | 0.0 | 0.0 | 0.0 | 0.0 | 6.3 |
| 145.5 | A′ | 41.1 | 0.1 | 0.0 | 0.0 | 0.0 | 0.0 |
| 153.0 | A′ | 15.8 | 5.6 | 4.3 | 0.0 | 0.0 | 0.0 |
| 158.9 | A″ | 0.0 | 0.0 | 0.0 | 0.1 | 0.0 | 0.2 |
| 165.9 | A″ | 0.0 | 0.0 | 0.0 | 7.0 | 0.0 | 4.3 |
| 166.3 | A′ | 0.1 | 0.5 | 0.6 | 0.0 | 3.0 | 0.0 |
| 175.2 | A″ | 0.0 | 0.0 | 0.0 | 1.7 | 0.0 | 0.0 |
| 175.7 | A′ | 1.2 | 0.0 | 0.1 | 0.0 | 0.7 | 0.0 |
| 179.9 | A″ | 0.0 | 0.0 | 0.0 | 2.0 | 0.0 | 3.0 |
| 186.9 | A′ | 0.2 | 3.9 | 8.7 | 0.0 | 0.3 | 0.0 |
| 190.2 | A′ | 1.0 | 13.1 | 1.6 | 0.0 | 1.1 | 0.0 |
| 191.1 | A″ | 0.0 | 0.0 | 0.0 | 0.9 | 0.0 | 0.4 |
| 207.8 | A′ | 6.6 | 4.8 | 0.0 | 0.0 | 3.4 | 0.0 |
| 208.8 | A″ | 0.0 | 0.0 | 0.0 | 1.6 | 0.0 | 0.3 |
| 213.6 | A″ | 0.0 | 0.0 | 0.0 | 0.0 | 0.0 | 13.8 |
| 223.5 | A′ | 47.6 | 36.9 | 34.3 | 0.0 | 0.5 | 0.0 |
| 234.4 | A″ | 0.0 | 0.0 | 0.0 | 0.4 | 0.0 | 0.0 |
| 239.9 | A″ | 0.0 | 0.0 | 0.0 | 2.1 | 0.0 | 2.1 |
| 250.0 | A′ | 28.2 | 30.3 | 28.0 | 0.0 | 7.0 | 0.0 |
| 254.6 | A′ | 28.0 | 1.3 | 6.0 | 0.0 | 1.2 | 0.0 |
| 260.9 | A″ | 0.0 | 0.0 | 0.0 | 1.1 | 0.0 | 0.1 |
| 265.9 | A′ | 8.8 | 10.2 | 1.9 | 0.0 | 2.1 | 0.0 |
| 269.2 | A″ | 0.0 | 0.0 | 0.0 | 0.9 | 0.0 | 2.6 |
| 283.7 | A′ | 12.2 | 23.0 | 7.4 | 0.0 | 0.1 | 0.0 |
| 286.8 | A′ | 11.7 | 3.6 | 6.5 | 0.0 | 0.0 | 0.0 |
| 301.2 | A″ | 0.0 | 0.0 | 0.0 | 0.0 | 0.0 | 4.4 |
| 302.7 | A″ | 0.0 | 0.0 | 0.0 | 0.9 | 0.0 | 0.0 |
| 307.2 | A′ | 8.5 | 6.1 | 4.9 | 0.0 | 0.5 | 0.0 |
| 329.4 | A′ | 32.0 | 25.0 | 48.7 | 0.0 | 0.1 | 0.0 |
| 334.1 | A″ | 0.0 | 0.0 | 0.0 | 0.1 | 0.0 | 0.2 |
| 342.6 | A′ | 6.3 | 25.1 | 8.3 | 0.0 | 5.5 | 0.0 |
| 353.6 | A″ | 0.0 | 0.0 | 0.0 | 0.0 | 0.0 | 1.3 |
| 369.5 | A″ | 0.0 | 0.0 | 0.0 | 0.0 | 0.0 | 0.0 |
| 376.6 | A′ | 0.3 | 0.9 | 0.3 | 0.0 | 0.2 | 0.0 |
| 389.6 | A″ | 0.0 | 0.0 | 0.0 | 2.2 | 0.0 | 2.9 |
| 390.9 | A′ | 31.9 | 18.9 | 22.5 | 0.0 | 0.1 | 0.0 |
| 402.9 | A″ | 0.0 | 0.0 | 0.0 | 2.1 | 0.0 | 0.0 |
| 416.3 | A′ | 3.4 | 3.1 | 1.1 | 0.0 | 0.0 | 0.0 |
| 438.4 | A″ | 0.0 | 0.0 | 0.0 | 0.6 | 0.0 | 3.4 |
| 449.7 | A′ | 1.9 | 0.0 | 3.1 | 0.0 | 0.3 | 0.0 |
| 450.4 | A″ | 0.0 | 0.0 | 0.0 | 1.7 | 0.0 | 0.5 |
| 459.0 | A″ | 0.0 | 0.0 | 0.0 | 0.1 | 0.0 | 0.1 |
| 459.4 | A′ | 0.0 | 3.9 | 3.8 | 0.0 | 1.9 | 0.0 |
| 467.1 | A″ | 0.0 | 0.0 | 0.0 | 0.5 | 0.0 | 1.8 |
| 477.3 | A′ | 14.2 | 1.7 | 7.4 | 0.0 | 5.1 | 0.0 |
| 479.0 | A′ | 15.1 | 4.5 | 3.3 | 0.0 | 1.5 | 0.0 |
| 480.0 | A″ | 0.0 | 0.0 | 0.0 | 0.2 | 0.0 | 0.2 |
| 490.6 | A′ | 53.6 | 11.5 | 11.5 | 0.0 | 0.7 | 0.0 |
| 492.4 | A″ | 0.0 | 0.0 | 0.0 | 0.5 | 0.0 | 0.9 |
| 500.4 | A″ | 0.0 | 0.0 | 0.0 | 1.5 | 0.0 | 2.4 |
| 521.2 | A″ | 0.0 | 0.0 | 0.0 | 0.2 | 0.0 | 1.0 |
| 521.7 | A′ | 7.9 | 0.3 | 0.3 | 0.0 | 0.3 | 0.0 |
| 555.3 | A″ | 0.0 | 0.0 | 0.0 | 0.1 | 0.0 | 0.6 |
| 558.9 | A′ | 4.0 | 12.7 | 3.5 | 0.0 | 5.9 | 0.0 |
| 565.1 | A′ | 6.5 | 0.0 | 2.7 | 0.0 | 0.4 | 0.0 |
| 578.1 | A″ | 0.0 | 0.0 | 0.0 | 0.0 | 0.0 | 2.8 |
| 596.1 | A′ | 16.9 | 7.0 | 16.2 | 0.0 | 0.1 | 0.0 |
| 599.1 | A″ | 0.0 | 0.0 | 0.0 | 0.4 | 0.0 | 1.2 |
| 611.5 | A″ | 0.0 | 0.0 | 0.0 | 1.6 | 0.0 | 0.2 |
| 616.2 | A′ | 1.3 | 4.2 | 2.0 | 0.0 | 7.4 | 0.0 |
| 616.9 | A′ | 6.9 | 3.4 | 12.2 | 0.0 | 0.4 | 0.0 |
| 639.9 | A″ | 0.0 | 0.0 | 0.0 | 1.6 | 0.0 | 0.4 |
| 641.4 | A′ | 0.0 | 0.9 | 0.1 | 0.0 | 0.0 | 0.0 |
| 650.8 | A″ | 0.0 | 0.0 | 0.0 | 0.6 | 0.0 | 4.1 |
| 652.7 | A′ | 11.0 | 4.7 | 11.0 | 0.0 | 0.1 | 0.0 |
| 680.1 | A′ | 41.7 | 24.8 | 20.8 | 0.0 | 0.0 | 0.0 |
| 698.4 | A″ | 0.0 | 0.0 | 0.0 | 0.0 | 0.0 | 0.5 |
| 831.9 | A′ | 3.4 | 0.1 | 0.8 | 0.0 | 0.1 | 0.0 |
| 843.7 | A″ | 0.0 | 0.0 | 0.0 | 0.1 | 0.0 | 0.2 |
| 873.7 | A′ | 0.2 | 6.2 | 0.0 | 0.0 | 0.3 | 0.0 |
| 875.7 | A″ | 0.0 | 0.0 | 0.0 | 4.7 | 0.0 | 6.3 |
| 918.2 | A″ | 0.0 | 0.0 | 0.0 | 0.2 | 0.0 | 0.0 |
| 930.0 | A′ | 3.3 | 6.0 | 8.9 | 0.0 | 0.1 | 0.0 |
| 951.4 | A″ | 0.0 | 0.0 | 0.0 | 0.6 | 0.0 | 0.0 |
| 981.5 | A′ | 76.6 | 76.2 | 80.7 | 0.0 | 1.4 | 0.0 |
| 984.6 | A″ | 0.0 | 0.0 | 0.0 | 0.4 | 0.0 | 11.0 |
| 991.4 | A′ | 0.3 | 1.7 | 1.0 | 0.0 | 10.6 | 0.0 |
| 1004.4 | A″ | 0.0 | 0.0 | 0.0 | 3.4 | 0.0 | 0.1 |
| 1007.0 | A′ | 0.6 | 7.6 | 6.6 | 0.0 | 3.7 | 0.0 |
| 1018.9 | A′ | 5.9 | 19.0 | 20.9 | 0.0 | 0.1 | 0.0 |
| 1034.2 | A″ | 0.0 | 0.0 | 0.0 | 2.6 | 0.0 | 0.8 |
| 1034.3 | A′ | 10.8 | 9.1 | 14.4 | 0.0 | 0.1 | 0.0 |
| 1051.9 | A′ | 100.0 | 29.7 | 68.9 | 0.0 | 5.9 | 0.0 |
| 1065.4 | A″ | 0.0 | 0.0 | 0.0 | 0.1 | 0.0 | 0.1 |
| 1071.1 | A′ | 40.6 | 30.2 | 51.5 | 0.0 | 0.0 | 0.0 |
| 1085.4 | A″ | 0.0 | 0.0 | 0.0 | 0.1 | 0.0 | 4.3 |
| 1088.3 | A′ | 1.1 | 4.7 | 5.0 | 0.0 | 2.5 | 0.0 |
| 1097.8 | A″ | 0.0 | 0.0 | 0.0 | 15.1 | 0.0 | 0.6 |
| 1124.6 | A″ | 0.0 | 0.0 | 0.0 | 20.0 | 0.0 | 0.0 |
| 1124.9 | A′ | 9.6 | 17.0 | 0.7 | 0.0 | 1.7 | 0.0 |
| 1132.5 | A′ | 0.5 | 1.3 | 0.3 | 0.0 | 2.0 | 0.0 |
| 1136.0 | A″ | 0.0 | 0.0 | 0.0 | 8.4 | 0.0 | 0.1 |
| 1169.7 | A″ | 0.0 | 0.0 | 0.0 | 3.0 | 0.0 | 0.1 |
| 1204.5 | A′ | 12.0 | 0.2 | 3.6 | 0.0 | 19.8 | 0.0 |
| 1229.3 | A″ | 0.0 | 0.0 | 0.0 | 0.5 | 0.0 | 7.4 |
| 1244.9 | A′ | 10.0 | 99.2 | 2.4 | 0.0 | 2.3 | 0.0 |
| 1248.7 | A″ | 0.0 | 0.0 | 0.0 | 2.0 | 0.0 | 6.1 |

The polar modes' values are for transverse waves, and a geometry that makes a longitudinal or an oblique wave would shift them.

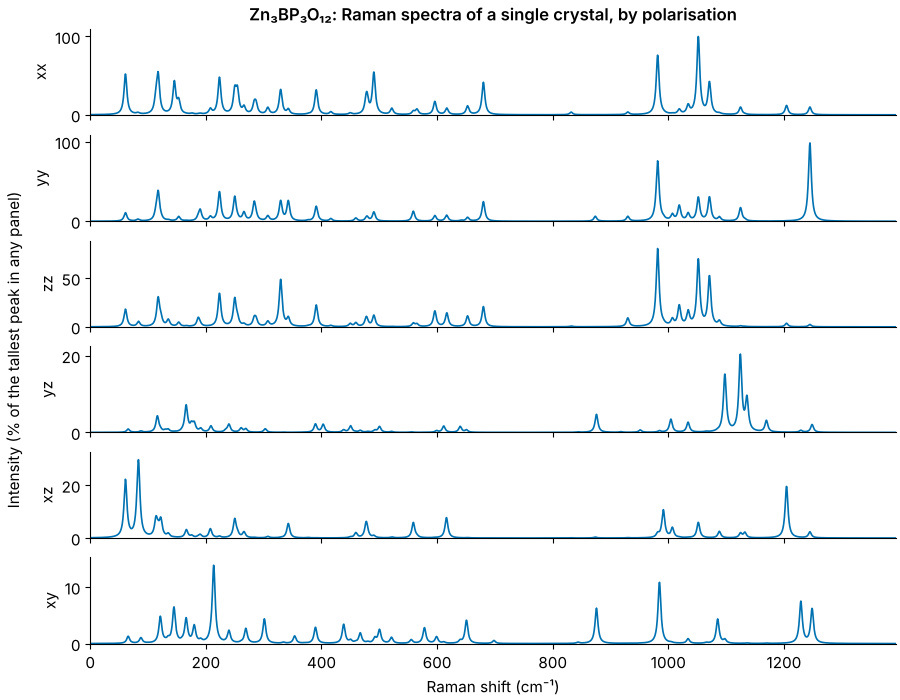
The Raman spectra of a single crystal of polymorph S1 of Zn3BP3O12 at 532 nm and 300 K, with resonance left out. Each panel's two letters are the Cartesian axes along which the incoming and the scattered light are polarised, and each has its own scale. Lines are drawn 6 cm⁻¹ wide.
